# Powder patterns and thermal motion: HgXe2F6, polymorph S1

DFT here is VASP in r²SCAN+rVV10.

The nominal charges in HgXe2F6 are Hg +2, Xe +2 and F -1.

The phonons here are calculated in the learned interatomic potential that was used for the structure search.

A powder pattern is how a laboratory would recognise the phase. The lines' places follow from the cell by Bragg's law, λ = 2d sin θ, and their strengths from the structure factor F = Σ f·exp(−2π² g·U·g)·exp(2πi g·r), summed over the atoms. Here g is the reciprocal vector of length 1/d, r an atom's place, U its tensor of mean square displacements, and f its scattering strength. For X-rays f starts at the atomic number and falls with sin θ/λ, and for neutrons it's a fixed length, which doesn't grow with the atomic number. Both come from standard tables for neutral, natural atoms. The wavelength is set to λ = 1.5406 Å (copper Kα₁) throughout.

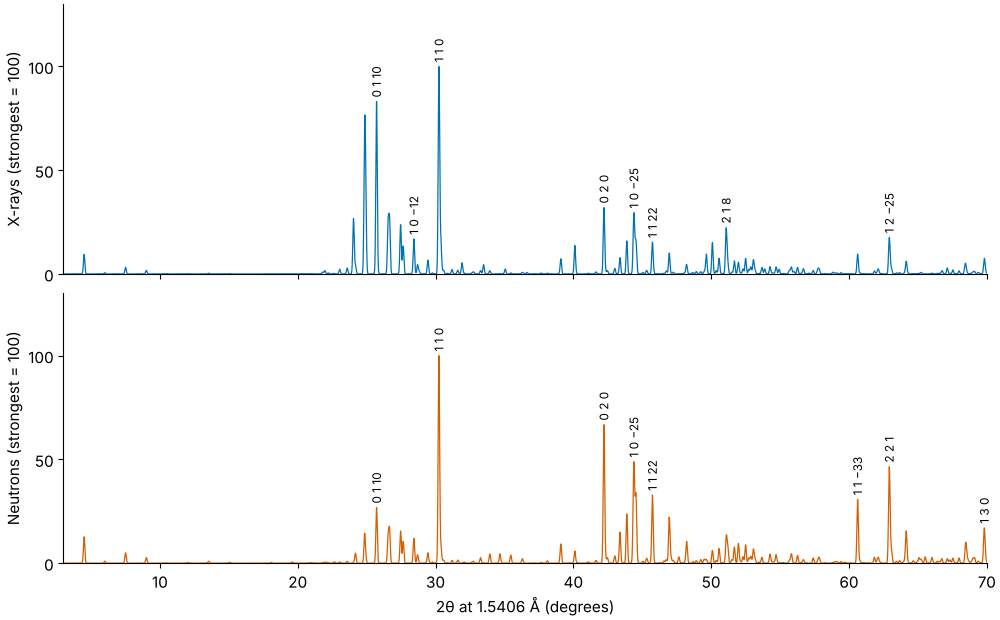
The calculated powder pattern of S1, for X-rays (top) and neutrons (bottom). Lines are given a full width of 0.12°, and some strong peaks are labelled, in the conventional cell of S1, by the reflection that adds the most at their top.

## Polymorph S1

DFT's static cell, in Pm, has a = 3.984, b = 4.188 and c = 58.700 Å, with α = 90.0°, β = 90.0° and γ = 90.0°. The thermal strain comes from the learned potential's phonons in twelve strained cells. To first order it is the elastic compliance times Σ E·γ/V, where E is a mode's energy with its zero-point part, γ its Grüneisen tensor and V the volume. At 300 K that gives 2.45%, 2.16% and 0.22% along a, b and c. The cell then has a = 4.082, b = 4.278 and c = 58.827 Å, with α = 90.0°, β = 90.0° and γ = 90.0°, which is 4.9% larger in volume. The fractional coordinates are left as DFT's.

### Thermal motion

An atom of mass m has U = Σ E·e·e*/(m·ω²), averaged over the mesh's wave vectors and summed over the branches, where E is a mode's energy with its zero-point part and e the atom's part of its eigenvector. These come from the learned potential's harmonic phonons, on a mesh of 16×16×2. A finite mesh misses a little of the longest waves' motion. At 300 K the distinct sites have the following, in Å², with B = 8π²U for the mean.

| Element and Wyckoff letter | x | y | z | Least U | Middle | Greatest | Mean U | B |
| --- | --- | --- | --- | --- | --- | --- | --- | --- |
| F b | 0.0698 | 0.5000 | 0.3614 | 0.0178 | 0.0381 | 0.0394 | 0.0318 | 2.51 |
| F a | 0.5694 | 0.0000 | 0.3700 | 0.0178 | 0.0381 | 0.0394 | 0.0318 | 2.51 |
| F a | 0.5681 | 0.0000 | 0.4216 | 0.0179 | 0.0380 | 0.0393 | 0.0318 | 2.51 |
| F b | 0.0677 | 0.5000 | 0.4302 | 0.0178 | 0.0380 | 0.0394 | 0.0317 | 2.51 |
| F b | 0.0693 | 0.5000 | 0.4818 | 0.0181 | 0.0379 | 0.0393 | 0.0317 | 2.51 |
| F a | 0.5675 | 0.0000 | 0.4904 | 0.0179 | 0.0379 | 0.0394 | 0.0317 | 2.50 |
| F a | 0.5766 | 0.0000 | 0.1809 | 0.0178 | 0.0380 | 0.0394 | 0.0317 | 2.51 |
| F b | 0.0771 | 0.5000 | 0.1895 | 0.0179 | 0.0380 | 0.0394 | 0.0318 | 2.51 |
| F b | 0.0762 | 0.5000 | 0.2411 | 0.0178 | 0.0381 | 0.0394 | 0.0318 | 2.51 |
| F a | 0.5766 | 0.0000 | 0.2496 | 0.0178 | 0.0381 | 0.0395 | 0.0318 | 2.51 |
| F a | 0.5732 | 0.0000 | 0.3012 | 0.0178 | 0.0381 | 0.0395 | 0.0318 | 2.51 |
| F b | 0.0731 | 0.5000 | 0.3098 | 0.0178 | 0.0381 | 0.0395 | 0.0318 | 2.51 |
| F b | 0.0809 | 0.5000 | 0.0003 | 0.0184 | 0.0382 | 0.0405 | 0.0323 | 2.55 |
| F a | 0.5759 | 0.0000 | 0.0086 | 0.0189 | 0.0387 | 0.0430 | 0.0335 | 2.65 |
| F a | 0.5752 | 0.0000 | 0.0605 | 0.0181 | 0.0376 | 0.0391 | 0.0316 | 2.49 |
| F b | 0.0751 | 0.5000 | 0.0691 | 0.0183 | 0.0379 | 0.0394 | 0.0319 | 2.52 |
| F b | 0.0752 | 0.5000 | 0.1207 | 0.0179 | 0.0379 | 0.0393 | 0.0317 | 2.50 |
| F a | 0.5760 | 0.0000 | 0.1293 | 0.0180 | 0.0379 | 0.0392 | 0.0317 | 2.50 |
| F a | 0.7810 | 0.0000 | 0.8509 | 0.0134 | 0.0205 | 0.0310 | 0.0216 | 1.71 |
| F b | 0.2828 | 0.5000 | 0.8515 | 0.0131 | 0.0208 | 0.0295 | 0.0211 | 1.67 |
| F b | 0.4498 | 0.5000 | 0.8974 | 0.0153 | 0.0199 | 0.0333 | 0.0229 | 1.80 |
| F a | 0.9432 | 0.0000 | 0.8965 | 0.0135 | 0.0209 | 0.0274 | 0.0206 | 1.63 |
| F a | 0.6119 | 0.0000 | 0.9396 | 0.0174 | 0.0289 | 0.0527 | 0.0330 | 2.60 |
| F b | 0.1704 | 0.5000 | 0.9470 | 0.0148 | 0.0358 | 0.0852 | 0.0452 | 3.57 |
| F b | 0.4402 | 0.5000 | 0.7146 | 0.0135 | 0.0209 | 0.0273 | 0.0206 | 1.63 |
| F a | 0.9466 | 0.0000 | 0.7136 | 0.0153 | 0.0199 | 0.0333 | 0.0228 | 1.80 |
| F a | 0.7815 | 0.0000 | 0.7595 | 0.0131 | 0.0208 | 0.0295 | 0.0211 | 1.67 |
| F b | 0.2794 | 0.5000 | 0.7601 | 0.0134 | 0.0204 | 0.0309 | 0.0216 | 1.71 |
| F b | 0.4427 | 0.5000 | 0.8056 | 0.0129 | 0.0209 | 0.0296 | 0.0211 | 1.67 |
| F a | 0.9426 | 0.0000 | 0.8054 | 0.0129 | 0.0209 | 0.0296 | 0.0211 | 1.67 |
| F a | 0.5709 | 0.0000 | 0.5419 | 0.0183 | 0.0380 | 0.0394 | 0.0319 | 2.52 |
| F b | 0.0706 | 0.5000 | 0.5505 | 0.0181 | 0.0376 | 0.0392 | 0.0316 | 2.50 |
| F b | 0.0746 | 0.5000 | 0.6024 | 0.0189 | 0.0387 | 0.0430 | 0.0336 | 2.65 |
| F a | 0.5779 | 0.0000 | 0.6107 | 0.0184 | 0.0382 | 0.0405 | 0.0324 | 2.55 |
| F a | 0.6675 | 0.0000 | 0.6641 | 0.0148 | 0.0358 | 0.0851 | 0.0452 | 3.57 |
| F b | 0.1080 | 0.5000 | 0.6714 | 0.0174 | 0.0289 | 0.0527 | 0.0330 | 2.61 |
| Xe b | 0.0686 | 0.5000 | 0.3958 | 0.0159 | 0.0186 | 0.0223 | 0.0189 | 1.50 |
| Xe a | 0.5687 | 0.0000 | 0.4560 | 0.0160 | 0.0185 | 0.0222 | 0.0189 | 1.49 |
| Xe a | 0.5868 | 0.0000 | 0.9743 | 0.0161 | 0.0202 | 0.0208 | 0.0190 | 1.50 |
| Xe a | 0.5769 | 0.0000 | 0.2153 | 0.0159 | 0.0186 | 0.0223 | 0.0189 | 1.50 |
| Xe b | 0.0752 | 0.5000 | 0.2754 | 0.0159 | 0.0187 | 0.0224 | 0.0190 | 1.50 |
| Xe a | 0.5716 | 0.0000 | 0.3356 | 0.0159 | 0.0187 | 0.0224 | 0.0190 | 1.50 |
| Xe b | 0.0780 | 0.5000 | 0.0347 | 0.0164 | 0.0186 | 0.0221 | 0.0190 | 1.50 |
| Xe a | 0.5758 | 0.0000 | 0.0949 | 0.0161 | 0.0184 | 0.0221 | 0.0189 | 1.49 |
| Xe b | 0.0769 | 0.5000 | 0.1551 | 0.0159 | 0.0185 | 0.0222 | 0.0189 | 1.49 |
| Xe b | 0.0687 | 0.5000 | 0.5162 | 0.0161 | 0.0184 | 0.0221 | 0.0189 | 1.49 |
| Xe a | 0.5745 | 0.0000 | 0.5763 | 0.0164 | 0.0186 | 0.0221 | 0.0190 | 1.50 |
| Xe b | 0.0841 | 0.5000 | 0.6367 | 0.0161 | 0.0202 | 0.0208 | 0.0190 | 1.50 |
| Hg a | 0.3656 | 0.0000 | 0.8741 | 0.0104 | 0.0146 | 0.0200 | 0.0150 | 1.18 |
| Hg b | 0.8584 | 0.5000 | 0.9198 | 0.0117 | 0.0146 | 0.0305 | 0.0189 | 1.50 |
| Hg b | 0.8635 | 0.5000 | 0.7369 | 0.0104 | 0.0146 | 0.0200 | 0.0150 | 1.18 |
| Hg a | 0.3645 | 0.0000 | 0.7827 | 0.0098 | 0.0144 | 0.0197 | 0.0146 | 1.16 |
| Hg b | 0.8652 | 0.5000 | 0.8284 | 0.0098 | 0.0144 | 0.0197 | 0.0146 | 1.16 |
| Hg a | 0.3549 | 0.0000 | 0.6912 | 0.0117 | 0.0146 | 0.0306 | 0.0190 | 1.50 |

| T (K) | Mean U of F | Mean U of Xe | Mean U of Hg |
| --- | --- | --- | --- |
| 0 | 0.0058 | 0.0020 | 0.0015 |
| 100 | 0.0115 | 0.0066 | 0.0056 |
| 200 | 0.0204 | 0.0127 | 0.0108 |
| 300 | 0.0298 | 0.0190 | 0.0162 |
| 400 | 0.0394 | 0.0252 | 0.0216 |
| 600 | 0.0587 | 0.0378 | 0.0323 |
| 900 | 0.0877 | 0.0566 | 0.0484 |

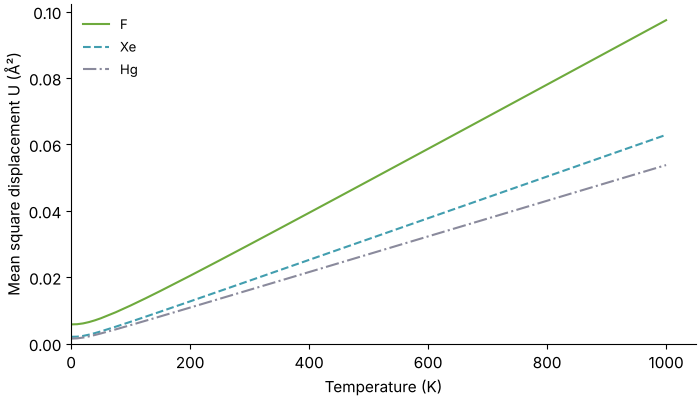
The harmonic mean square displacement along one direction in S1, averaged over directions and over each element's atoms. What remains at 0 K is zero-point motion.

### The strongest X-ray line, worked through

For 1 1 0, d = 2.9532 Å, so 2θ = 30.24° and sin θ/λ = 0.1693 per Å. Each element's sum is over its atoms in the calculated cell of 54, and holds their phases and thermal factors.

| Element | f (electrons) | Sum, real part | Imaginary part |
| --- | --- | --- | --- |
| F | 7.24 | −14.214 | −17.388 |
| Xe | 45.21 | −10.191 | −5.232 |
| Hg | 70.61 | −3.729 | 4.392 |

Adding f times each sum gives |F| = 828.5 electrons. The line's strength is |F|² times the number of equivalent reflections, 4, times the Lorentz and polarisation factor (1 + cos²2θ)/(sin²θ·cos θ) = 26.6. Neutrons have the same form without the factor 1 + cos²2θ.

### Lines

From 2θ = 3.1° to 70°, 191 distinct reflections reach 1% of the strongest for X-rays or for neutrons. These are the 150 strongest. Reflections that overlap are listed apart.

| h k l | d (Å) | 2θ (°) | Equivalents | X-ray F (electrons) | X-ray strength (strongest = 100) | Neutron F (fm) | Neutron strength (strongest = 100) |
| --- | --- | --- | --- | --- | --- | --- | --- |
| 0 0 3 | 19.6089 | 4.50 | 2 | 57.5 | 11.7 | 15.7 | 14.4 |
| 0 0 5 | 11.7653 | 7.51 | 2 | 56.2 | 4.0 | 16.4 | 5.7 |
| 0 0 6 | 9.8044 | 9.01 | 2 | 49.2 | 2.1 | 14.5 | 3.1 |
| 1 0 −6 | 3.7691 | 23.59 | 2 | 118.2 | 1.7 | 15.1 | 0.5 |
| 1 0 6 | 3.7677 | 23.59 | 2 | 121.8 | 1.8 | 15.2 | 0.5 |
| 0 1 8 | 3.6977 | 24.05 | 4 | 374.7 | 33.2 | 9.0 | 0.3 |
| 0 0 16 | 3.6767 | 24.19 | 2 | 201.3 | 4.7 | 50.3 | 5.3 |
| 0 1 9 | 3.5794 | 24.85 | 4 | 583.0 | 75.1 | 62.0 | 15.4 |
| 1 0 −8 | 3.5697 | 24.92 | 2 | 458.3 | 23.1 | 26.5 | 1.4 |
| 1 0 8 | 3.5681 | 24.93 | 2 | 453.4 | 22.5 | 26.8 | 1.4 |
| 1 0 −9 | 3.4631 | 25.70 | 2 | 447.5 | 20.6 | 46.9 | 4.1 |
| 1 0 9 | 3.4614 | 25.72 | 2 | 459.2 | 21.7 | 47.9 | 4.3 |
| 0 0 17 | 3.4604 | 25.72 | 2 | 423.0 | 18.4 | 46.8 | 4.1 |
| 0 1 10 | 3.4598 | 25.73 | 4 | 465.8 | 44.6 | 69.9 | 18.3 |
| 1 0 −10 | 3.3545 | 26.55 | 2 | 395.7 | 15.0 | 63.9 | 7.2 |
| 1 0 10 | 3.3528 | 26.56 | 2 | 393.9 | 14.9 | 64.2 | 7.3 |
| 0 1 11 | 3.3406 | 26.66 | 4 | 406.1 | 31.4 | 71.8 | 18.0 |
| 1 0 −11 | 3.2456 | 27.46 | 2 | 408.2 | 14.9 | 73.3 | 8.9 |
| 1 0 11 | 3.2439 | 27.47 | 2 | 408.7 | 14.9 | 73.3 | 8.9 |
| 0 1 12 | 3.2232 | 27.65 | 4 | 308.7 | 16.8 | 60.3 | 11.9 |
| 1 0 −12 | 3.1377 | 28.42 | 2 | 359.3 | 10.7 | 66.7 | 6.9 |
| 1 0 12 | 3.1360 | 28.44 | 2 | 356.3 | 10.5 | 66.2 | 6.8 |
| 0 1 13 | 3.1087 | 28.69 | 4 | 183.9 | 5.5 | 38.9 | 4.6 |
| 0 0 19 | 3.0961 | 28.81 | 2 | 143.5 | 1.7 | 3.1 | 0.0 |
| 1 0 −13 | 3.0318 | 29.44 | 2 | 235.8 | 4.3 | 44.9 | 2.9 |
| 1 0 13 | 3.0302 | 29.45 | 2 | 231.2 | 4.1 | 44.1 | 2.8 |
| 1 1 0 | 2.9532 | 30.24 | 4 | 828.5 | 100.0 | 190.5 | 100.0 |
| 1 1 −1 | 2.9496 | 30.28 | 4 | 320.8 | 15.0 | 54.1 | 8.1 |
| 1 1 1 | 2.9495 | 30.28 | 4 | 327.3 | 15.6 | 58.4 | 9.4 |
| 0 0 20 | 2.9413 | 30.36 | 2 | 262.4 | 5.0 | 3.1 | 0.0 |
| 1 1 −2 | 2.9386 | 30.39 | 4 | 223.5 | 7.2 | 40.3 | 4.4 |
| 1 1 2 | 2.9383 | 30.40 | 4 | 215.4 | 6.7 | 37.4 | 3.8 |
| 0 0 21 | 2.8013 | 31.92 | 2 | 321.2 | 6.7 | 8.8 | 0.1 |
| 0 0 22 | 2.6739 | 33.49 | 2 | 309.2 | 5.6 | 10.5 | 0.1 |
| 1 1 −10 | 2.6397 | 33.93 | 4 | 75.7 | 0.7 | 32.0 | 2.3 |
| 1 1 10 | 2.6389 | 33.94 | 4 | 74.5 | 0.6 | 32.2 | 2.3 |
| 1 1 −11 | 2.5857 | 34.66 | 4 | 33.0 | 0.1 | 34.8 | 2.6 |
| 1 1 11 | 2.5848 | 34.68 | 4 | 33.2 | 0.1 | 34.7 | 2.6 |
| 0 0 23 | 2.5577 | 35.06 | 2 | 237.1 | 3.0 | 7.8 | 0.1 |
| 1 1 −12 | 2.5301 | 35.45 | 4 | 52.8 | 0.3 | 33.1 | 2.3 |
| 1 1 12 | 2.5292 | 35.46 | 4 | 53.8 | 0.3 | 32.9 | 2.2 |
| 1 1 −16 | 2.3029 | 39.08 | 4 | 238.9 | 4.8 | 56.0 | 5.4 |
| 1 1 16 | 2.3020 | 39.10 | 4 | 233.3 | 4.5 | 55.2 | 5.2 |
| 1 1 −17 | 2.2468 | 40.10 | 4 | 330.3 | 8.6 | 45.1 | 3.3 |
| 1 1 17 | 2.2459 | 40.12 | 4 | 333.5 | 8.7 | 45.8 | 3.4 |
| 0 2 0 | 2.1390 | 42.22 | 2 | 1006.6 | 35.5 | 302.2 | 68.3 |
| 0 2 1 | 2.1376 | 42.25 | 4 | 191.1 | 2.6 | 60.8 | 5.5 |
| 1 1 −19 | 2.1374 | 42.25 | 4 | 136.8 | 1.3 | 32.8 | 1.6 |
| 1 1 19 | 2.1366 | 42.27 | 4 | 138.8 | 1.3 | 34.2 | 1.8 |
| 0 2 2 | 2.1333 | 42.33 | 4 | 126.2 | 1.1 | 40.6 | 2.5 |
| 0 1 24 | 2.1268 | 42.47 | 4 | 162.2 | 1.8 | 41.8 | 2.6 |
| 1 0 −24 | 2.1019 | 43.00 | 2 | 228.4 | 1.8 | 53.5 | 2.1 |
| 1 0 24 | 2.1009 | 43.02 | 2 | 216.2 | 1.6 | 50.6 | 1.9 |
| 1 1 −20 | 2.0844 | 43.38 | 4 | 272.5 | 4.9 | 77.1 | 8.5 |
| 1 1 20 | 2.0836 | 43.39 | 4 | 277.1 | 5.1 | 78.2 | 8.7 |
| 0 1 25 | 2.0618 | 43.88 | 4 | 556.3 | 19.9 | 138.8 | 26.9 |
| 2 0 0 | 2.0410 | 44.35 | 2 | 281.4 | 2.5 | 96.1 | 6.3 |
| 2 0 −1 | 2.0398 | 44.37 | 2 | 492.3 | 7.6 | 128.6 | 11.3 |
| 2 0 1 | 2.0397 | 44.38 | 2 | 514.6 | 8.3 | 135.5 | 12.6 |
| 1 0 −25 | 2.0391 | 44.39 | 2 | 527.7 | 8.7 | 133.1 | 12.1 |
| 1 0 25 | 2.0381 | 44.41 | 2 | 528.4 | 8.7 | 133.1 | 12.1 |
| 2 0 −2 | 2.0362 | 44.46 | 2 | 352.7 | 3.9 | 95.7 | 6.3 |
| 2 0 2 | 2.0360 | 44.46 | 2 | 326.9 | 3.3 | 88.7 | 5.4 |
| 1 1 −21 | 2.0328 | 44.54 | 4 | 375.3 | 8.8 | 110.4 | 16.6 |
| 1 1 21 | 2.0320 | 44.55 | 4 | 377.7 | 8.9 | 111.1 | 16.8 |
| 0 1 26 | 2.0001 | 45.30 | 4 | 161.0 | 1.6 | 35.7 | 1.7 |
| 1 1 −22 | 1.9825 | 45.73 | 4 | 402.7 | 9.5 | 119.5 | 18.6 |
| 1 1 22 | 1.9818 | 45.75 | 4 | 402.3 | 9.5 | 119.4 | 18.5 |
| 0 1 27 | 1.9415 | 46.75 | 4 | 181.1 | 1.8 | 39.7 | 2.0 |
| 1 1 −23 | 1.9338 | 46.95 | 4 | 340.9 | 6.4 | 101.4 | 12.8 |
| 1 1 23 | 1.9330 | 46.97 | 4 | 337.7 | 6.3 | 100.5 | 12.6 |
| 2 0 −10 | 1.9285 | 47.08 | 2 | 81.2 | 0.2 | 49.1 | 1.5 |
| 2 0 10 | 1.9279 | 47.10 | 2 | 79.1 | 0.2 | 49.8 | 1.5 |
| 2 0 −11 | 1.9072 | 47.64 | 2 | 56.4 | 0.1 | 53.1 | 1.7 |
| 2 0 11 | 1.9065 | 47.66 | 2 | 56.3 | 0.1 | 53.0 | 1.7 |
| 1 1 −24 | 1.8865 | 48.20 | 4 | 212.5 | 2.3 | 64.3 | 4.9 |
| 1 1 24 | 1.8857 | 48.22 | 4 | 208.0 | 2.2 | 63.0 | 4.7 |
| 0 2 16 | 1.8489 | 49.24 | 4 | 159.2 | 1.3 | 41.0 | 1.9 |
| 1 2 −8 | 1.8348 | 49.65 | 4 | 345.7 | 5.8 | 25.8 | 0.8 |
| 1 2 8 | 1.8346 | 49.65 | 4 | 342.0 | 5.7 | 26.0 | 0.8 |
| 1 2 −9 | 1.8198 | 50.08 | 4 | 348.0 | 5.8 | 44.6 | 2.2 |
| 1 2 9 | 1.8196 | 50.09 | 4 | 356.9 | 6.1 | 45.6 | 2.3 |
| 0 2 17 | 1.8194 | 50.10 | 4 | 342.5 | 5.6 | 35.7 | 1.4 |
| 1 2 −10 | 1.8035 | 50.57 | 4 | 317.8 | 4.7 | 60.3 | 4.0 |
| 1 2 10 | 1.8033 | 50.58 | 4 | 316.6 | 4.7 | 60.6 | 4.0 |
| 2 1 −8 | 1.7871 | 51.07 | 4 | 429.7 | 8.4 | 44.4 | 2.1 |
| 2 1 8 | 1.7867 | 51.08 | 4 | 428.9 | 8.4 | 45.8 | 2.3 |
| 1 2 −11 | 1.7860 | 51.10 | 4 | 329.3 | 4.9 | 68.8 | 5.1 |
| 1 2 11 | 1.7857 | 51.11 | 4 | 329.8 | 4.9 | 68.8 | 5.1 |
| 2 0 −16 | 1.7849 | 51.13 | 2 | 288.8 | 1.9 | 25.3 | 0.3 |
| 2 0 16 | 1.7841 | 51.16 | 2 | 278.5 | 1.8 | 23.1 | 0.3 |
| 0 0 33 | 1.7826 | 51.20 | 2 | 456.1 | 4.7 | 120.6 | 7.8 |
| 1 2 −12 | 1.7674 | 51.68 | 4 | 289.6 | 3.7 | 62.4 | 4.1 |
| 1 2 12 | 1.7671 | 51.69 | 4 | 287.2 | 3.7 | 61.9 | 4.1 |
| 2 0 −17 | 1.7584 | 51.96 | 2 | 203.6 | 0.9 | 54.6 | 1.6 |
| 2 1 −10 | 1.7581 | 51.97 | 4 | 227.2 | 2.3 | 60.0 | 3.8 |
| 2 1 10 | 1.7577 | 51.98 | 4 | 245.6 | 2.6 | 61.6 | 4.0 |
| 2 0 17 | 1.7576 | 51.99 | 2 | 212.5 | 1.0 | 56.0 | 1.6 |
| 1 2 −13 | 1.7478 | 52.30 | 4 | 190.0 | 1.6 | 41.8 | 1.8 |
| 1 2 13 | 1.7475 | 52.31 | 4 | 186.3 | 1.5 | 41.0 | 1.7 |
| 2 1 −11 | 1.7419 | 52.49 | 4 | 335.2 | 4.8 | 70.3 | 5.1 |
| 2 1 11 | 1.7414 | 52.51 | 4 | 330.4 | 4.7 | 70.0 | 5.1 |
| 0 1 31 | 1.7346 | 52.73 | 4 | 254.4 | 2.7 | 52.4 | 2.8 |
| 0 0 34 | 1.7302 | 52.87 | 2 | 315.6 | 2.1 | 82.1 | 3.4 |
| 0 2 20 | 1.7299 | 52.88 | 4 | 220.6 | 2.0 | 4.8 | 0.0 |
| 2 1 −12 | 1.7246 | 53.06 | 4 | 321.5 | 4.3 | 62.0 | 3.9 |
| 2 1 12 | 1.7241 | 53.08 | 4 | 318.5 | 4.2 | 61.0 | 3.8 |
| 2 1 −13 | 1.7064 | 53.67 | 4 | 220.7 | 2.0 | 39.9 | 1.6 |
| 2 1 13 | 1.7058 | 53.69 | 4 | 213.1 | 1.8 | 38.4 | 1.5 |
| 0 2 21 | 1.7000 | 53.89 | 4 | 273.0 | 3.0 | 10.3 | 0.1 |
| 0 1 32 | 1.6890 | 54.27 | 4 | 322.5 | 4.1 | 70.1 | 4.8 |
| 1 0 −32 | 1.6765 | 54.70 | 2 | 305.2 | 1.8 | 65.8 | 2.1 |
| 1 0 32 | 1.6759 | 54.73 | 2 | 306.8 | 1.8 | 66.1 | 2.1 |
| 0 2 22 | 1.6703 | 54.93 | 4 | 265.2 | 2.7 | 11.5 | 0.1 |
| 0 1 33 | 1.6455 | 55.83 | 4 | 314.4 | 3.7 | 71.4 | 4.8 |
| 0 2 23 | 1.6408 | 56.00 | 4 | 205.1 | 1.6 | 8.4 | 0.1 |
| 1 0 −33 | 1.6340 | 56.25 | 2 | 319.4 | 1.9 | 67.4 | 2.1 |
| 1 0 33 | 1.6333 | 56.28 | 2 | 318.5 | 1.9 | 67.1 | 2.1 |
| 2 0 −22 | 1.6228 | 56.68 | 2 | 304.9 | 1.7 | 47.4 | 1.0 |
| 2 0 22 | 1.6220 | 56.71 | 2 | 304.6 | 1.7 | 47.4 | 1.0 |
| 0 1 34 | 1.6040 | 57.40 | 4 | 240.9 | 2.0 | 56.7 | 2.9 |
| 1 1 −33 | 1.5264 | 60.62 | 4 | 444.8 | 6.1 | 147.9 | 18.0 |
| 1 1 33 | 1.5259 | 60.64 | 4 | 441.3 | 6.0 | 147.0 | 17.8 |
| 1 2 −24 | 1.4992 | 61.84 | 4 | 176.8 | 0.9 | 46.6 | 1.7 |
| 1 2 24 | 1.4988 | 61.85 | 4 | 167.5 | 0.8 | 44.1 | 1.6 |
| 1 1 34 | 1.4926 | 62.14 | 4 | 224.9 | 1.5 | 43.4 | 1.5 |
| 2 2 0 | 1.4766 | 62.89 | 4 | 206.3 | 1.2 | 80.4 | 5.0 |
| 2 2 −1 | 1.4762 | 62.91 | 4 | 397.3 | 4.5 | 116.8 | 10.6 |
| 2 2 1 | 1.4761 | 62.91 | 4 | 414.1 | 4.9 | 122.7 | 11.7 |
| 1 2 −25 | 1.4759 | 62.92 | 4 | 409.5 | 4.8 | 116.6 | 10.6 |
| 1 2 25 | 1.4755 | 62.94 | 4 | 410.1 | 4.8 | 116.6 | 10.6 |
| 2 2 −2 | 1.4748 | 62.97 | 4 | 284.3 | 2.3 | 87.0 | 5.9 |
| 2 2 2 | 1.4747 | 62.98 | 4 | 264.0 | 2.0 | 80.8 | 5.1 |
| 2 1 −24 | 1.4729 | 63.06 | 4 | 224.0 | 1.4 | 54.6 | 2.3 |
| 2 1 24 | 1.4722 | 63.10 | 4 | 203.4 | 1.2 | 49.1 | 1.9 |
| 2 1 −25 | 1.4508 | 64.14 | 4 | 380.4 | 3.9 | 109.9 | 9.1 |
| 2 1 25 | 1.4501 | 64.17 | 4 | 384.5 | 4.0 | 110.6 | 9.3 |
| 2 2 10 | 1.4321 | 65.08 | 4 | 61.9 | 0.1 | 45.2 | 1.5 |
| 2 2 −11 | 1.4235 | 65.52 | 4 | 40.0 | 0.0 | 48.1 | 1.7 |
| 2 2 11 | 1.4232 | 65.54 | 4 | 40.1 | 0.0 | 48.0 | 1.7 |
| 0 0 42 | 1.4006 | 66.73 | 2 | 250.0 | 0.8 | 82.2 | 2.4 |
| 0 3 9 | 1.3932 | 67.13 | 4 | 375.0 | 3.5 | 55.2 | 2.2 |
| 0 3 10 | 1.3858 | 67.54 | 4 | 312.5 | 2.4 | 61.8 | 2.7 |
| 0 3 11 | 1.3778 | 67.98 | 4 | 278.6 | 1.9 | 63.6 | 2.8 |
| 0 2 33 | 1.3694 | 68.46 | 4 | 359.8 | 3.1 | 105.0 | 7.6 |
| 0 3 12 | 1.3692 | 68.47 | 4 | 214.5 | 1.1 | 53.5 | 2.0 |
| 0 0 43 | 1.3681 | 68.54 | 2 | 312.9 | 1.2 | 109.3 | 4.1 |
| 0 1 41 | 1.3603 | 68.98 | 4 | 173.8 | 0.7 | 47.6 | 1.6 |
| 1 3 0 | 1.3462 | 69.81 | 4 | 507.0 | 5.9 | 145.5 | 14.3 |
| 0 2 34 | 1.3452 | 69.87 | 4 | 252.8 | 1.5 | 72.4 | 3.5 |

## Limits

As a test, six supercells were drawn from the harmonic phonons' own distribution of displacements, with zero-point motion. This is the rms force that the harmonic constants miss in them, as a share of the whole, at the first of 100, 300 and 600 K where it passes 40%. The test's supercell is smaller than the phonons', and has harmonic constants of its own. A large share need not shift an element's mean frequency much.

| T (K) | All atoms of S1 | F | Xe | Hg |
| --- | --- | --- | --- | --- |
| 300 | 33% | 36% | 23% | 40% |
| 600 | 60% | 63% | 33% | 76% |

Texture, absorption, anomalous scattering and diffuse scattering are left out. Neutrons are strongly absorbed by natural Hg, and that absorption is left out. With the force constants interpolated between the supercell's own wave vectors, S1 has imaginary modes down to 0.41i THz, which are left out of any sum that meets them. At q = (−1/18, 1/9, 2/9) in the conventional cell's reciprocal axes, interpolation gives 0.39i THz, and a supercell that holds that wave vector gives 0.35 THz. So that mode is an artefact of the interpolation. False softness tends to overstate the atoms' thermal motion, and makes other values that hang on the lowest modes less sure. In S1 60% of the rms force at 600 K isn't harmonic, so its values at that temperature and above are rough. For Hg in S1 40% of the rms force isn't harmonic at 300 K, so that element's motion is rough from there. No separate long-range electric term is added to the phonons, so the splitting of longitudinal from transverse optical modes is missing at Γ and rough near it.
